# Photoelasticity: K8MnZn2Co2Cu2PtF24, polymorph S1179

The nominal charges in K8MnZn2Co2Cu2PtF24 are K +1, Mn +2, Zn +2, Co +2, Cu +2, Pt +2 and F -1.

The state of this polymorph that was run is S1200.

The modes are from r²SCAN+rVV10 with a Hubbard U of 4.62 eV on Co, 3.99 eV on Cu, 6.9 eV on Mn and 3.58 eV on Pt, and the response to a field from HSE06, in our DFT code. The log of the vibrations tells of the spins and the U.

A strain changes the refractive indices. The photoelastic tensor p is the slope of the inverse of ε∞ against the strain.

The relaxed cell was strained in each of the six ways, in both senses, with the atoms held at their fractional places. The stress in GPa, positive in tension, and the forces in eV/Å are from r²SCAN+rVV10 with a Hubbard U of 4.62 eV on Co, 3.99 eV on Cu, 6.9 eV on Mn and 3.58 eV on Pt on a mesh of 4×4×4 k-points. ε∞ is from HSE06 on a mesh of 2×2×2. Shears are engineering strains, and tensors are listed as xx, yy, zz, yz, xz and xy. Our DFT code returned:

```
strain xx +1%
stress 1.4667 0.5053 0.4465 -0.0005 -0.0008 -0.0001
ε∞ 2.396866 2.293766 2.367454 -0.000809 0.001398 -0.000071
F1 -0.00147 -0.00558 0.00073
F2 -0.00383 -0.00303 -0.00794
F3 -0.00008 0.00140 -0.00046
F4 -0.00042 -0.04052 -0.00025
F5 0.06881 0.00108 0.01828
F6 0.00034 -0.00066 0.00735
F7 0.00134 -0.00060 0.00146
F8 0.02068 0.00010 0.00115
F9 0.00197 -0.00075 -0.00260
F10 -0.00016 0.03704 -0.00096
F11 -0.05470 0.00000 0.00316
F12 0.00011 0.00147 -0.00120
F13 0.00031 -0.00239 0.00019
F14 0.00641 0.00144 0.01812
F15 -0.00001 0.00020 -0.00050
F16 -0.00042 -0.00026 -0.00127
F17 -0.06806 -0.00314 -0.02070
F18 -0.00352 -0.00088 0.00307
F19 0.00001 0.00985 -0.00068
F20 -0.02056 -0.00066 -0.00667
F21 0.00018 0.00071 0.00249
F22 -0.00025 0.00548 0.00013
F23 0.05951 -0.00090 -0.00294
F24 -0.00058 -0.00010 -0.00207
K1 0.00323 0.00729 0.00089
K2 0.00834 -0.00127 -0.00227
K3 0.00064 -0.00834 -0.00084
K4 0.00118 -0.00265 0.00059
K5 -0.00456 0.00153 0.00036
K6 -0.00813 0.00598 0.00135
K7 -0.00026 -0.00280 0.00075
K8 -0.00295 -0.00297 0.00020
Mn1 0.00146 0.00047 -0.00671
Co1 0.00444 0.00067 0.00284
Co2 -0.00272 0.00109 -0.00801
Cu1 0.00237 0.00587 -0.00061
Cu2 -0.00375 0.00504 -0.00019
Zn1 -0.00457 -0.00228 0.00455
Zn2 0.00297 0.00122 -0.00124
Pt1 -0.00331 -0.00816 0.00064

strain xx -1%
stress -1.6313 -0.5282 -0.4693 -0.0022 -0.0018 0.0005
ε∞ 2.417659 2.308092 2.389241 -0.000851 0.001630 -0.000048
F1 0.00209 0.00662 -0.00076
F2 0.00635 0.00177 0.00924
F3 0.00013 -0.00093 -0.00044
F4 0.00019 0.04661 -0.00051
F5 -0.06856 -0.00182 -0.02137
F6 -0.00120 -0.00119 -0.00579
F7 -0.00251 -0.00183 -0.00112
F8 -0.02266 -0.00042 -0.00195
F9 -0.00136 0.00199 0.00522
F10 -0.00139 -0.04267 0.00079
F11 0.06172 -0.00008 -0.00364
F12 -0.00043 -0.00220 0.00316
F13 -0.00153 0.00477 0.00044
F14 -0.00785 -0.00303 -0.02011
F15 -0.00035 0.00023 0.00348
F16 0.00057 0.00494 0.00105
F17 0.06588 0.00358 0.02316
F18 0.00292 0.00151 -0.00358
F19 0.00045 -0.00994 0.00061
F20 0.02344 0.00057 0.00660
F21 0.00007 -0.00063 -0.00594
F22 0.00136 -0.01030 -0.00058
F23 -0.06762 0.00177 0.00345
F24 -0.00014 0.00027 0.00549
K1 -0.00345 -0.00752 -0.00018
K2 -0.00882 0.00119 0.00200
K3 0.00001 0.00884 0.00107
K4 -0.00126 0.00133 -0.00016
K5 0.00584 -0.00001 0.00030
K6 0.00789 -0.00563 -0.00174
K7 -0.00033 0.00223 -0.00067
K8 0.00272 0.00208 0.00049
Mn1 -0.00207 -0.00042 0.00685
Co1 -0.00643 -0.00232 -0.00064
Co2 0.00362 0.00114 0.00493
Cu1 -0.00220 -0.00747 -0.00042
Cu2 0.00648 -0.00309 -0.00026
Zn1 0.00444 0.00213 -0.00624
Zn2 -0.00150 -0.00017 0.00001
Pt1 0.00549 0.00811 -0.00206

strain yy +1%
stress 0.5000 1.3641 0.5243 -0.0025 -0.0012 0.0008
ε∞ 2.397358 2.295066 2.368689 -0.000823 0.001506 -0.000056
F1 0.00265 -0.00724 -0.00038
F2 -0.00366 -0.00037 0.00046
F3 -0.00135 0.00353 -0.01565
F4 -0.00077 -0.00930 -0.00089
F5 0.00456 0.00061 -0.00143
F6 0.00088 0.00100 0.04504
F7 -0.00129 0.01723 -0.00383
F8 -0.00434 0.00093 0.00118
F9 0.00291 -0.00219 -0.01441
F10 -0.00333 -0.08295 0.00130
F11 0.02737 0.00076 -0.00248
F12 -0.00018 0.00201 0.00793
F13 -0.00276 -0.00155 -0.00102
F14 0.00390 -0.00138 -0.00399
F15 0.00192 -0.00388 -0.00601
F16 0.00021 0.04184 0.00099
F17 -0.00592 0.00043 0.00536
F18 -0.00195 0.00022 0.01672
F19 -0.00063 -0.00726 0.00196
F20 0.00423 -0.00108 0.00208
F21 -0.00138 0.00228 -0.02432
F22 0.00208 0.05529 -0.00122
F23 -0.02477 0.00048 -0.00074
F24 0.00001 -0.00135 -0.00288
K1 0.00048 0.00661 0.00161
K2 0.00235 0.00276 -0.00026
K3 0.00128 -0.00766 0.00459
K4 0.00019 -0.00166 -0.00167
K5 -0.00059 0.00440 0.00435
K6 -0.00282 0.00096 -0.00526
K7 -0.00074 -0.00569 0.00094
K8 -0.00111 -0.00122 -0.00241
Mn1 -0.00181 0.00007 -0.00303
Co1 -0.00167 0.00631 0.00175
Co2 0.00223 0.00056 -0.00216
Cu1 0.00258 -0.00989 -0.00353
Cu2 -0.00007 -0.00216 -0.00071
Zn1 0.00100 -0.00672 0.00259
Zn2 -0.00035 -0.00323 0.00169
Pt1 0.00068 0.00849 -0.00211

strain yy -1%
stress -0.5339 -1.5013 -0.5541 0.0001 -0.0012 -0.0006
ε∞ 2.417277 2.306759 2.387857 -0.000859 0.001493 -0.000067
F1 -0.00249 0.00979 0.00038
F2 0.00505 -0.00129 -0.00047
F3 0.00161 -0.00298 0.01669
F4 0.00058 0.01185 0.00022
F5 0.00209 -0.00124 0.00120
F6 -0.00217 -0.00299 -0.04524
F7 0.00038 -0.02173 0.00492
F8 0.00533 -0.00128 -0.00189
F9 -0.00264 0.00345 0.01738
F10 0.00212 0.09075 -0.00169
F11 -0.03008 -0.00091 0.00273
F12 -0.00012 -0.00249 -0.00772
F13 0.00188 0.00341 0.00183
F14 -0.00384 0.00011 0.00538
F15 -0.00265 0.00449 0.00913
F16 -0.00013 -0.03929 -0.00144
F17 -0.00244 -0.00051 -0.00642
F18 0.00166 0.00028 -0.01743
F19 0.00122 0.00808 -0.00242
F20 -0.00439 0.00098 -0.00348
F21 0.00198 -0.00233 0.02232
F22 -0.00119 -0.06840 0.00096
F23 0.02663 0.00013 0.00081
F24 -0.00081 0.00152 0.00617
K1 -0.00055 -0.00673 -0.00096
K2 -0.00256 -0.00325 -0.00029
K3 -0.00064 0.00799 -0.00477
K4 -0.00011 0.00033 0.00223
K5 0.00171 -0.00301 -0.00399
K6 0.00235 -0.00038 0.00539
K7 0.00010 0.00517 -0.00084
K8 0.00075 0.00037 0.00327
Mn1 0.00139 -0.00006 0.00174
Co1 0.00039 -0.00825 0.00113
Co2 -0.00192 0.00205 -0.00264
Cu1 -0.00240 0.01014 0.00256
Cu2 0.00242 0.00384 0.00036
Zn1 -0.00174 0.00677 -0.00298
Zn2 0.00223 0.00615 -0.00318
Pt1 0.00102 -0.01057 0.00118

strain zz +1%
stress 0.4427 0.5273 1.4681 -0.0020 0.0043 0.0001
ε∞ 2.397170 2.295113 2.372122 -0.000900 0.001523 -0.000065
F1 0.00025 -0.00651 0.00491
F2 -0.00591 -0.00103 -0.00701
F3 0.00674 0.00203 -0.08366
F4 0.00029 0.03065 0.00028
F5 0.00380 -0.00005 -0.00007
F6 -0.01222 -0.00197 -0.05571
F7 -0.00096 -0.00050 0.00123
F8 -0.00608 0.00009 0.00545
F9 -0.01014 0.00412 -0.02084
F10 -0.00027 -0.01068 -0.00033
F11 -0.01755 -0.00040 -0.00241
F12 -0.00181 -0.00247 0.06743
F13 0.00056 -0.00827 -0.00330
F14 0.00651 0.00011 -0.00528
F15 -0.00913 -0.00282 0.02883
F16 0.00017 0.01593 -0.00093
F17 -0.00507 -0.00017 0.00310
F18 0.02002 0.00086 0.01977
F19 0.00021 0.01494 -0.00095
F20 0.00727 0.00022 0.00649
F21 0.00750 -0.00081 0.05201
F22 0.00009 -0.03744 0.00080
F23 0.01491 -0.00067 -0.00235
F24 -0.00099 -0.00087 -0.00436
K1 0.00154 0.00049 -0.00051
K2 0.00433 0.00266 -0.00046
K3 -0.00121 -0.00010 0.00070
K4 0.00027 0.00114 0.00052
K5 -0.00111 0.00385 0.00231
K6 -0.00486 -0.00486 -0.00101
K7 0.00140 -0.00345 -0.00032
K8 -0.00144 0.00165 -0.00038
Mn1 0.00625 0.00243 0.04237
Co1 0.00327 0.00035 -0.04436
Co2 -0.00425 0.00089 0.01136
Cu1 0.00101 0.00141 -0.01247
Cu2 -0.00110 -0.00198 0.00991
Zn1 -0.00470 -0.00131 -0.01352
Zn2 0.00608 0.00665 0.00615
Pt1 -0.00365 -0.00409 -0.00327

strain zz -1%
stress -0.4731 -0.5508 -1.6249 -0.0003 -0.0073 0.0002
ε∞ 2.417273 2.306665 2.384202 -0.000766 0.001481 -0.000059
F1 0.00038 0.00775 -0.00509
F2 0.00739 -0.00061 0.00745
F3 -0.00758 -0.00168 0.09209
F4 -0.00059 -0.03123 -0.00104
F5 0.00336 -0.00044 -0.00058
F6 0.01282 0.00030 0.06566
F7 -0.00005 -0.00203 -0.00069
F8 0.00696 -0.00035 -0.00621
F9 0.01226 -0.00343 0.02321
F10 -0.00136 0.00970 0.00011
F11 0.01686 0.00023 0.00239
F12 0.00176 0.00238 -0.07252
F13 -0.00196 0.01062 0.00403
F14 -0.00661 -0.00140 0.00604
F15 0.01012 0.00368 -0.02886
F16 -0.00006 -0.01126 0.00062
F17 -0.00388 0.00011 -0.00354
F18 -0.02347 -0.00044 -0.01995
F19 0.00021 -0.01503 0.00071
F20 -0.00732 -0.00044 -0.00784
F21 -0.00816 0.00101 -0.06337
F22 0.00108 0.03477 -0.00128
F23 -0.01475 0.00128 0.00256
F24 0.00036 0.00112 0.00791
K1 -0.00155 -0.00029 0.00139
K2 -0.00452 -0.00312 -0.00006
K3 0.00192 0.00005 -0.00037
K4 -0.00036 -0.00266 -0.00022
K5 0.00212 -0.00263 -0.00155
K6 0.00440 0.00584 0.00055
K7 -0.00203 0.00309 0.00057
K8 0.00122 -0.00280 0.00093
Mn1 -0.00777 -0.00281 -0.04745
Co1 -0.00552 -0.00209 0.05042
Co2 0.00555 0.00163 -0.01601
Cu1 -0.00076 -0.00228 0.01253
Cu2 0.00375 0.00476 -0.01120
Zn1 0.00485 0.00112 0.01449
Zn2 -0.00516 -0.00592 -0.00797
Pt1 0.00611 0.00348 0.00224

strain yz +2%
stress -0.0024 -0.0093 -0.0078 0.5943 -0.0007 0.0022
ε∞ 2.407125 2.301113 2.378341 0.004669 0.001496 -0.000037
F1 -0.00075 0.00176 -0.00896
F2 -0.00312 -0.00040 0.00127
F3 -0.00062 -0.02643 0.00374
F4 0.00179 0.00215 -0.01781
F5 0.00432 -0.00624 0.00074
F6 0.00016 -0.00442 -0.00248
F7 -0.00028 -0.00524 -0.00097
F8 0.00268 0.00201 0.00108
F9 0.00069 0.03263 0.00518
F10 -0.00079 -0.00223 0.03647
F11 0.00047 -0.00772 0.00027
F12 0.00000 0.01864 0.00006
F13 -0.00085 -0.00164 -0.00484
F14 0.00316 -0.01346 0.00037
F15 0.00051 -0.00873 -0.00142
F16 0.00026 0.00611 -0.03112
F17 -0.00569 0.01417 -0.00065
F18 -0.00074 -0.03201 0.00304
F19 0.00087 0.00361 0.01303
F20 -0.00312 0.01118 -0.00251
F21 -0.00013 0.01770 -0.00290
F22 -0.00114 -0.00371 0.00714
F23 -0.00070 0.00030 -0.00031
F24 -0.00018 -0.00081 -0.00021
K1 0.00607 -0.00375 0.00294
K2 -0.00460 0.00480 0.01209
K3 -0.00199 0.00339 -0.00152
K4 -0.00163 0.00216 -0.00205
K5 -0.00670 0.00208 0.01132
K6 0.00445 -0.00363 -0.00688
K7 0.00309 -0.00424 -0.01050
K8 0.00086 0.00088 -0.00093
Mn1 0.00017 0.00503 0.00552
Co1 0.00030 -0.00780 0.00246
Co2 0.00102 0.00922 -0.00378
Cu1 -0.00042 0.00098 0.00397
Cu2 0.00094 0.00068 -0.00319
Zn1 -0.00027 -0.00455 -0.00235
Zn2 0.00125 0.00187 0.00357
Pt1 0.00065 -0.00433 -0.00877

strain yz -2%
stress -0.0058 -0.0041 -0.0042 -0.5969 -0.0015 -0.0019
ε∞ 2.407210 2.301185 2.378502 -0.006340 0.001515 -0.000084
F1 0.00107 -0.00035 0.00876
F2 0.00406 -0.00143 -0.00145
F3 0.00063 0.02691 -0.00528
F4 -0.00199 0.00280 0.01714
F5 0.00399 0.00580 -0.00010
F6 -0.00077 0.00255 0.00405
F7 -0.00071 0.00364 0.00154
F8 -0.00158 -0.00242 -0.00197
F9 0.00000 -0.03119 -0.00692
F10 -0.00062 -0.00649 -0.03666
F11 -0.00104 0.00785 0.00099
F12 -0.00030 -0.01927 0.00309
F13 -0.00016 0.00382 0.00561
F14 -0.00277 0.01238 0.00293
F15 -0.00070 0.00932 0.00564
F16 -0.00020 0.00303 0.03075
F17 -0.00447 -0.01430 -0.00205
F18 -0.00009 0.03234 0.00049
F19 -0.00039 -0.00430 -0.01319
F20 0.00276 -0.01120 -0.00033
F21 0.00020 -0.01758 -0.00090
F22 0.00205 -0.00108 -0.00757
F23 0.00064 0.00048 0.00035
F24 -0.00055 0.00087 0.00286
K1 -0.00619 0.00353 -0.00177
K2 0.00459 -0.00706 -0.01304
K3 0.00250 -0.00316 0.00125
K4 0.00156 -0.00311 0.00232
K5 0.00778 -0.00252 -0.01127
K6 -0.00503 0.00531 0.00724
K7 -0.00359 0.00549 0.01103
K8 -0.00111 -0.00159 0.00163
Mn1 -0.00074 -0.00486 -0.00531
Co1 -0.00170 0.00664 -0.00160
Co2 -0.00037 -0.00726 0.00046
Cu1 0.00077 -0.00210 -0.00545
Cu2 0.00115 0.00113 0.00307
Zn1 -0.00025 0.00390 0.00111
Zn2 0.00044 -0.00021 -0.00449
Pt1 0.00115 0.00368 0.00726

strain xz +2%
stress -0.0112 0.0014 0.0034 -0.0009 0.6013 -0.0024
ε∞ 2.409216 2.300870 2.378589 -0.000794 0.008044 -0.000198
F1 0.00448 -0.00286 -0.00152
F2 -0.01011 -0.00208 -0.00841
F3 -0.01199 -0.00022 0.00920
F4 0.00149 -0.00528 0.00094
F5 0.02820 -0.00015 0.03710
F6 0.00988 -0.00080 -0.01268
F7 0.00227 0.00261 0.00172
F8 0.00111 0.00077 -0.00642
F9 0.02940 0.00078 -0.01247
F10 -0.00247 -0.00136 0.00158
F11 0.00135 -0.00009 -0.00789
F12 0.01182 -0.00005 -0.00072
F13 -0.00478 -0.00150 -0.00021
F14 0.02429 0.00060 0.00860
F15 -0.00223 0.00114 -0.00806
F16 -0.00288 0.00559 0.00102
F17 -0.03441 -0.00035 -0.03784
F18 -0.02791 -0.00005 0.03096
F19 -0.00132 0.00160 0.00023
F20 -0.00725 -0.00102 0.00493
F21 -0.00185 0.00011 0.00453
F22 0.00107 0.00166 -0.00069
F23 -0.00076 -0.00045 0.00606
F24 -0.00403 0.00005 0.00109
K1 0.00045 0.00739 0.00234
K2 -0.00325 -0.00515 0.00740
K3 -0.00268 -0.00306 0.00055
K4 0.00073 -0.00156 0.00386
K5 -0.00071 -0.00700 -0.00323
K6 0.00405 0.00520 -0.00691
K7 0.00127 0.00333 -0.00022
K8 0.00035 -0.00019 -0.00478
Mn1 -0.01352 0.00073 0.00867
Co1 0.00052 -0.00079 0.00713
Co2 -0.00733 0.00084 -0.00800
Cu1 0.00395 -0.00097 0.00307
Cu2 -0.00379 0.00239 -0.00644
Zn1 0.01082 0.00051 -0.00502
Zn2 -0.00106 0.00056 0.00398
Pt1 0.00681 -0.00088 -0.01324

strain xz -2%
stress -0.0132 0.0016 -0.0198 -0.0017 -0.6032 0.0027
ε∞ 2.405153 2.301146 2.378111 -0.000820 -0.004989 0.000077
F1 -0.00332 0.00336 0.00094
F2 0.01216 0.00049 0.00881
F3 0.01206 0.00108 -0.01159
F4 -0.00197 0.00780 -0.00199
F5 -0.02255 -0.00038 -0.03694
F6 -0.01029 -0.00097 0.01240
F7 -0.00352 -0.00494 -0.00181
F8 0.00033 -0.00104 0.00572
F9 -0.02881 0.00025 0.01097
F10 0.00053 -0.00085 -0.00161
F11 -0.00398 -0.00028 0.00763
F12 -0.01231 -0.00014 0.00401
F13 0.00325 0.00381 0.00138
F14 -0.02466 -0.00199 -0.00759
F15 0.00190 -0.00079 0.01170
F16 0.00303 0.00012 -0.00096
F17 0.02675 0.00030 0.03660
F18 0.02788 0.00058 -0.02713
F19 0.00165 -0.00114 -0.00010
F20 0.00637 0.00082 -0.00599
F21 0.00162 0.00011 -0.00611
F22 0.00039 -0.00730 0.00020
F23 0.00265 0.00088 -0.00569
F24 0.00325 0.00004 0.00138
K1 -0.00011 -0.00717 -0.00183
K2 0.00254 0.00483 -0.00720
K3 0.00322 0.00300 -0.00016
K4 -0.00119 0.00020 -0.00328
K5 0.00156 0.00855 0.00391
K6 -0.00411 -0.00464 0.00623
K7 -0.00184 -0.00404 -0.00004
K8 -0.00002 -0.00069 0.00569
Mn1 0.01274 -0.00076 -0.00940
Co1 -0.00165 -0.00044 -0.00563
Co2 0.00786 0.00159 0.00357
Cu1 -0.00349 0.00002 -0.00432
Cu2 0.00575 -0.00084 0.00620
Zn1 -0.01152 -0.00111 0.00490
Zn2 0.00302 0.00169 -0.00518
Pt1 -0.00519 -0.00001 0.01253

strain xy +2%
stress -0.0103 -0.0049 -0.0006 0.0008 -0.0038 0.5927
ε∞ 2.407509 2.301184 2.378247 -0.000803 0.001374 0.005676
F1 -0.00963 0.00460 0.00033
F2 -0.00277 -0.00685 -0.00136
F3 0.00270 -0.00342 -0.00176
F4 0.01419 -0.00268 0.00110
F5 0.00616 0.03799 -0.00042
F6 0.00125 0.00848 0.00130
F7 0.00217 -0.00145 0.00119
F8 0.00064 -0.00095 0.00072
F9 -0.00578 0.00576 -0.00101
F10 0.02610 -0.00745 -0.00078
F11 -0.00022 -0.01450 0.00025
F12 0.00513 0.00094 0.00335
F13 -0.00395 -0.00161 -0.00084
F14 0.00351 0.00432 0.00144
F15 -0.00396 0.00913 0.00456
F16 -0.03700 0.00464 0.00015
F17 -0.00798 -0.03867 -0.00053
F18 -0.00012 -0.01146 -0.00289
F19 0.01045 -0.00135 -0.00008
F20 -0.00109 0.00009 -0.00151
F21 0.00377 -0.00790 -0.00160
F22 0.00128 0.00063 -0.00045
F23 -0.00039 0.01601 0.00009
F24 -0.00244 0.00130 0.00135
K1 0.01123 0.00398 0.00727
K2 -0.00631 0.00709 -0.00494
K3 -0.01386 0.00237 -0.00214
K4 -0.00141 -0.00076 -0.00036
K5 -0.00256 -0.00447 -0.00754
K6 0.01179 -0.00752 0.00437
K7 -0.00067 -0.00197 0.00358
K8 -0.00311 -0.00187 0.00078
Mn1 0.00076 -0.00206 -0.00037
Co1 0.00131 -0.00264 0.00056
Co2 0.00024 0.00327 -0.00141
Cu1 0.00199 -0.00037 -0.00179
Cu2 -0.00775 0.00468 -0.00007
Zn1 -0.00113 0.00237 0.00058
Zn2 0.00780 -0.00172 -0.00191
Pt1 -0.00036 0.00399 0.00097

strain xy -2%
stress -0.0091 -0.0076 -0.0004 -0.0033 0.0012 -0.5923
ε∞ 2.406936 2.301086 2.378261 -0.000837 0.001634 -0.005793
F1 0.01051 -0.00324 -0.00012
F2 0.00442 0.00504 0.00132
F3 -0.00176 0.00352 -0.00043
F4 -0.01446 0.00269 -0.00178
F5 -0.00012 -0.03833 -0.00007
F6 -0.00405 -0.01081 0.00146
F7 -0.00356 -0.00054 -0.00050
F8 0.00037 0.00056 -0.00114
F9 0.00550 -0.00379 0.00311
F10 -0.02783 0.00099 0.00055
F11 -0.00050 0.01443 -0.00050
F12 -0.00564 -0.00236 -0.00040
F13 0.00265 0.00347 0.00128
F14 -0.00367 -0.00540 -0.00126
F15 0.00216 -0.00827 -0.00130
F16 0.03712 0.00523 -0.00047
F17 0.00021 0.03849 0.00019
F18 0.00154 0.01226 0.00303
F19 -0.01004 0.00107 -0.00023
F20 0.00088 -0.00014 0.00092
F21 -0.00204 0.00747 -0.00226
F22 -0.00013 -0.00377 0.00003
F23 0.00047 -0.01533 0.00001
F24 0.00154 -0.00083 0.00132
K1 -0.01173 -0.00494 -0.00637
K2 0.00556 -0.00589 0.00425
K3 0.01435 -0.00092 0.00249
K4 0.00160 -0.00079 0.00060
K5 0.00419 0.00723 0.00850
K6 -0.01165 0.00686 -0.00485
K7 0.00030 0.00056 -0.00323
K8 0.00264 0.00078 -0.00029
Mn1 -0.00146 0.00190 -0.00045
Co1 -0.00282 0.00144 0.00076
Co2 0.00033 -0.00080 -0.00186
Cu1 -0.00165 -0.00069 0.00055
Cu2 0.00999 -0.00278 -0.00018
Zn1 0.00071 -0.00305 -0.00110
Zn2 -0.00624 0.00329 0.00088
Pt1 0.00230 -0.00463 -0.00229
```

For the strain xx, ε∞ xx has the slope (2.396866 − 2.417659)/0.02 = -1.0396. The slope of the inverse is −ε∞⁻¹ (slope) ε∞⁻¹. Here and for the indices, ε∞ is the unstrained one of the permittivity's run, from a mesh of 3×3×3, whose xx, yy, zz, yz, xz and xy are 2.4191, 2.3043, 2.3819, -0.0009, 0.0015, -0.0001. With the light's pairs xx, yy, zz, yz, xz and xy as rows and the strains as columns, and averaged over the symmetry, p with the atoms held is:

```
 0.178   0.170   0.172   0.000  -0.017  -0.002
 0.135   0.110   0.109   0.000   0.001   0.000
 0.192   0.169   0.106   0.001  -0.002   0.000
 0.000   0.000   0.001  -0.050   0.000   0.000
 0.002   0.000  -0.001   0.000  -0.057   0.001
 0.000   0.000   0.000   0.000   0.001  -0.051
```

The strain's forces shift the atoms by the inverse of the force constants times those forces, and the Raman tensors turn the shifts into a further change of ε∞, 4π/V times their product. That adds:

```
 0.011   0.012  -0.119   0.005  -0.021  -0.006
 0.030   0.043  -0.006   0.001   0.003   0.005
-0.010   0.028  -0.009  -0.002   0.005   0.000
 0.003  -0.003   0.002  -0.007   0.001   0.000
 0.026  -0.010   0.023   0.000   0.005   0.003
 0.002   0.000   0.002  -0.002   0.000   0.001
```

So the whole tensor is:

```
 0.189   0.183   0.052   0.006  -0.038  -0.008
 0.165   0.153   0.102   0.002   0.004   0.005
 0.182   0.197   0.098  -0.001   0.003   0.000
 0.002  -0.003   0.003  -0.057   0.000   0.000
 0.028  -0.010   0.022   0.000  -0.052   0.004
 0.003   0.000   0.002  -0.002   0.001  -0.050
```

The strain xx was repeated from a mesh of 3×3×3, which returned these values of ε∞ for its two senses:

```
2.408148 2.297212 2.371173 -0.000943 0.001392 -0.000080
2.430817 2.311616 2.393134 -0.000915 0.001626 -0.000057
```

Its largest entry is p₃₂ = 0.197. The tests of the frequencies move the ions' part by up to 0.0007, and an error of 11% in every Raman tensor, half of the largest change that the finer mesh made in a tensor's square, by up to 0.0127. That repeat moves its column by up to 0.0160. In quadrature, and rounded up, that is ±0.021. The cutoff and the size of the strains weren't tested.

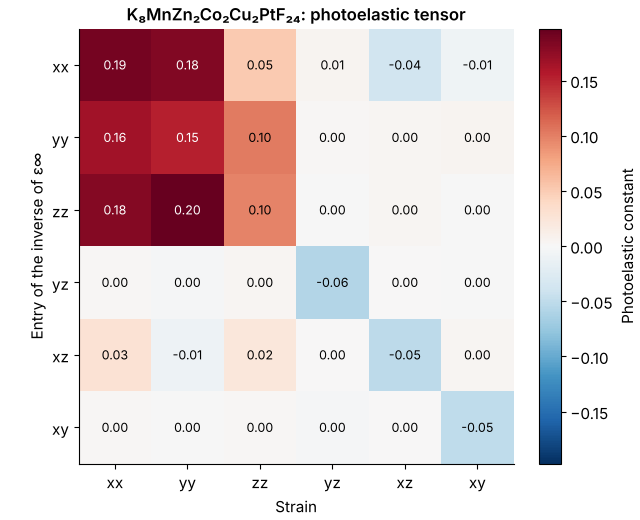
The photoelastic constants of polymorph S1179 of K8MnZn2Co2Cu2PtF24, with the atoms free: the change of each entry of the inverse of ε∞ for each strain.

The same stresses and forces give the elastic constants in GPa, with the atoms free:

```
123.0   60.2   35.4    0.9   -4.2   -1.4
 60.2  130.7   64.2   -0.6    0.6    0.1
 35.4   64.2  125.3    1.0    0.5   -0.3
  0.9   -0.6    1.0   26.4    0.0    0.4
 -4.2    0.6    0.5    0.0   25.9   -0.2
 -1.4    0.1   -0.3    0.4   -0.2   25.3
```

Their inverse gives the strains for a pressure of 1 GPa as -0.5396, -0.2654, -0.5099, 0.0343, -0.0705, -0.0362%. Through p, ε∞ then changes by 0.01017, 0.00967 and 0.01137 along x, y and z, and over 2n that is 0.00327, 0.00319 and 0.00368 in the index for each GPa.

Sound bends light in proportion to n⁶p²/ρv³. The density ρ is 4221 kg/m³, and the speed v of a compression along each axis, taken as √(C/ρ) with that axis's own constant, is 5398, 5565 and 5448 m/s. With the light's polarisation as rows and the sound's direction as columns, the figures in 10⁻¹⁵ s³/kg are:

```
0.76  0.65  0.06
0.50  0.39  0.19
0.67  0.72  0.19
```

That leaves out the coupling to shear waves along an axis of low symmetry.

The error bars are numerical, and rounded up. They leave out the functional's own error, which is usually the larger, and all effects of temperature.

These are this log's own runs. The modes and the unstrained crystal's tensors are from those of the earlier logs, whose wall times name their builds.

```
Our DFT code, r²SCAN+rVV10+U with spin, the stress and forces of a strained cell: 40 atoms (P1 at rest), 4×4×4 k-points, 500 eV, 59 s (median of 12 runs) on one NVIDIA H100 GPU
Our DFT code, HSE06 with spin, ε∞ of a strained cell: 40 atoms (P1 at rest), 2×2×2 k-points, 500 eV, 4.0 min (median of 12 runs) on one NVIDIA H100 GPU
Our DFT code, HSE06 with spin, ε∞ of a strained cell, from a finer mesh: 40 atoms (P1 at rest), 3×3×3 k-points, 500 eV, 15.1 min (median of 2 runs) on one NVIDIA H100 GPU
```
